# Growing a film: the amorphous limit and substrates: LiScAlPbBr9, polymorph F1

The nominal charges in LiScAlPbBr9 are Li +1, Sc +3, Al +3, Pb +2 and Br -1.

Five copies of S1, of 104 atoms each, were melted in the learned potential at 2000 K, which is superheated and no melting point, and held there for 8 ps. Each liquid was relaxed as it stood, and also cooled from 1500 to 400 K at 34.4 K/ps and then relaxed.

To melt it, the crystal was expanded and heated in steps. The slowest element's mean square displacement in each step, as the median of the five, and then in each held liquid over its second half:
```
1200 K  0.65 Å²
1600 K  3.09 Å²
2000 K  5.39 Å²
in the liquids: 10.9 7.3 7.3 6.4 14.2 Å²
```

Energies in meV/atom at 0 K. Strongest Bragg peak (S1 has 0.82; above 0.5 not counted as a glass). Share of the nominal anions bonded to another one.
```
melt  quench   E - E(S1)  V/V(S1)  Bragg peak  paired anions
   1  at once      +85.8     1.08        0.19           0.00
   2  at once      +89.4     1.09        0.19           0.00
   3  at once      +98.1     1.10        0.16           0.00
   4  at once      +71.4     1.08        0.16           0.00
   5  at once      +90.4     1.11        0.29           0.00
   1  cooled       +66.7     1.16        0.20           0.00
   2  cooled       +85.0     1.15        0.22           0.00
   3  cooled       +65.3     1.11        0.20           0.00
   4  cooled       +72.6     1.15        0.21           0.00
   5  cooled       +69.0     1.14        0.12           0.00
at once: 5 glasses, lowest +71.4, mean +87.0, standard deviation 9.8
cooled: 5 glasses, lowest +65.3, mean +71.7, standard deviation 7.9
```

The samples are small and were cooled in picoseconds, so a real amorphous film would lie lower, and the limit is an upper bound. The standard deviation is between melts, and leaves out the error of the potential. Only lattices were compared, with nothing calculated of the interface or of reactions at it. Matches in large cells often arise by chance.

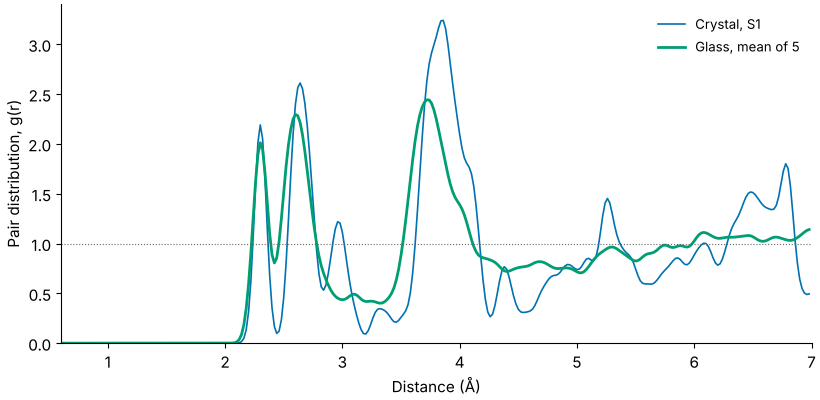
The pair distribution of all atoms in S1 and in the cooled glasses, broadened by 0.05 Å.

Each close polymorph's matches follow. Planes are indexed in the conventional cell on the first line, and a positive strain stretches the film.

```
F1: P1, a b c 6.819 7.409 16.280, angles 83.9 80.5 87.8, from DFT, at this ordering's positions with shared sites taken as one
substrate  face        film plane  cells, film:substrate  area (Å²)  film's strains (%)
SrTiO3     (1 1 0)     (0 1 0)                       1:5      107.4  +0.35 -2.25
KTaO3      (1 1 0)     (0 1 0)                       1:5      112.1  +2.53 -0.13
GaAs       (1 1 0)     (0 1 0)                       1:5      112.8  +2.86 +0.20
Ge         (1 1 0)     (0 1 0)                       1:5      113.0  +2.95 +0.28
substrates that match: 4 of 29
```

```
F2: P1, a b c 6.841 7.279 16.645, angles 83.3 78.3 86.8, from DFT, at this ordering's positions with shared sites taken as one
substrate  face        film plane  cells, film:substrate  area (Å²)  film's strains (%)
MgF2       (1 1 0)     (0 0 1)                       2:5       98.4  +0.51 -1.50
TiO2       (1 1 0)     (0 0 1)                       2:5       95.6  -0.93 -2.93
substrates that match: 2 of 29
```

```
S12: P1, a b c 7.770 9.845 10.972, angles 94.0 106.6 91.6, from DFT
substrate  face        film plane  cells, film:substrate  area (Å²)  film's strains (%)
Au         (1 1 1)     (0 1 1)                      1:16      116.6  +2.71 -2.37
MgO        (1 1 1)     (0 1 1)                      1:15      113.8  +0.84 -2.93
substrates that match: 2 of 29
```

```
F3: P-1, a b c 6.682 7.012 17.757, angles 99.2 96.2 99.7, from DFT, at this ordering's positions with shared sites taken as one
substrate  face        film plane  cells, film:substrate  area (Å²)  film's strains (%)
KTaO3      (1 1 0)     (0 0 1)                       2:4       89.7  -1.08 -1.85
Ge         (1 1 0)     (0 0 1)                       2:4       90.4  -0.67 -1.45
GaAs       (1 1 0)     (0 0 1)                       2:4       90.3  -0.76 -1.53
GaP        (1 1 1)     (0 1 -1)                      1:9      115.3  -0.10 -2.67
Cu         (1 1 1)     (0 1 -1)                     1:21      115.3  -0.10 -2.67
Si         (1 1 1)     (0 1 -1)                      1:9      115.1  -0.19 -2.75
substrates that match: 6 of 29
```

```
S16: P1, a b c 6.898 7.412 15.942, angles 86.3 80.0 89.4, from DFT
substrate  face        film plane  cells, film:substrate  area (Å²)  film's strains (%)
SrTiO3     (1 1 0)     (0 1 0)                       1:5      107.4  +1.91 -2.69
Pt         (1 1 1)     (0 0 1)                      2:15      100.2  +0.76 -2.70
substrates that match: 2 of 29
```

```
S10: P1, a b c 6.895 6.948 17.533, angles 96.6 96.0 100.9, from DFT
substrates that match: 0 of 29
```

```
S15: P1, a b c 6.492 6.920 18.809, angles 97.1 97.0 95.6, from DFT
substrate  face        film plane  cells, film:substrate  area (Å²)  film's strains (%)
ZnO        (0 0 0 1)   (0 0 1)                      2:10       90.4  +1.99 -0.89
substrates that match: 1 of 29
```

```
S19: P-1, a b c 9.456 9.492 9.743, angles 101.0 108.2 90.8, from DFT
substrate  face        film plane  cells, film:substrate  area (Å²)  film's strains (%)
MgO        (0 0 1)     (0 0 1)                      1:10       87.6  -0.48 -1.88
InP        (0 0 1)     (0 0 1)                       1:5       86.6  -1.05 -2.44
SrTiO3     (1 1 0)     (0 1 0)                       1:4       85.9  +1.04 -2.84
substrates that match: 3 of 29
```

```
S46: P1, a b c 6.711 6.871 18.723, angles 99.3 97.1 98.9, from DFT
substrate  face        film plane  cells, film:substrate  area (Å²)  film's strains (%)
KTaO3      (1 1 0)     (0 0 1)                       2:4       89.7  +0.63 -2.16
MgO        (1 1 1)     (0 0 1)                      2:12       91.1  +1.34 -1.35
LiNbO3     (0 0 0 1)   (0 0 1)                       2:4       90.6  +1.10 -1.59
Ge         (1 1 0)     (0 0 1)                       2:4       90.4  +1.04 -1.76
GaAs       (1 1 0)     (0 0 1)                       2:4       90.3  +0.96 -1.85
substrates that match: 5 of 29
```

```
S83: P1, a b c 6.697 6.778 19.402, angles 82.8 82.0 79.0, from DFT
substrate  face        film plane  cells, film:substrate  area (Å²)  film's strains (%)
KTaO3      (1 1 0)     (0 0 1)                       2:4       89.7  +2.17 -1.49
GaAs       (1 1 0)     (0 0 1)                       2:4       90.3  +2.50 -1.17
Ge         (1 1 0)     (0 0 1)                       2:4       90.4  +2.58 -1.09
substrates that match: 3 of 29
```

Those substrates' conventional cells, in Å, as relaxed in r²SCAN+rVV10:
```
SrTiO3   Pm-3m     3.897 3.897 3.897
KTaO3    Pm-3m     3.982 3.982 3.982
GaAs     F-43m     5.649 5.649 5.649
Ge       Fd-3m     5.654 5.654 5.654
MgF2     P4_2/mnm  4.595 4.595 3.030
TiO2     P4_2/mnm  4.583 4.583 2.951
Au       Fm-3m     4.103 4.103 4.103
MgO      Fm-3m     4.187 4.187 4.187
GaP      F-43m     5.439 5.439 5.439
Cu       Fm-3m     3.561 3.561 3.561
Si       Fd-3m     5.434 5.434 5.434
Pt       Fm-3m     3.929 3.929 3.929
ZnO      P6_3mc    3.231 3.231 5.201
InP      F-43m     5.887 5.887 5.887
LiNbO3   R3c       5.115 5.115 13.844
```
